# The vibrations of LiAgH2O2

The nominal charges in LiAgH2O2 are Li +1, Ag +1, H +1 and O -2. These are the harmonic vibrations of its low states, in a learned interatomic potential.

## S1, at 0.0 meV/atom

Harmonic phonons, in a supercell of 84 atoms: the mean frequency is 23.56 THz and the highest 112.42 THz.
At Γ, in THz: 0.00 0.00 0.00 1.58 1.99 2.96 3.62 3.85 4.05 4.23 6.10 6.73 8.59 9.17 11.31 12.25 12.82 13.66 14.66 14.73 15.02 15.53 16.25 16.54 18.18 19.86 22.20 22.96 26.12 26.23 29.02 31.04 109.22 109.43 111.95 111.97
At the few wave vectors tested for instability, no mode lies below 0.3i THz.
The zero-point energy is 146.2 meV/atom. The vibrational free energy is 118.0 meV/atom at 300 K and -67.7 at 900 K, with entropies of 2.18 and 4.68 k per atom.

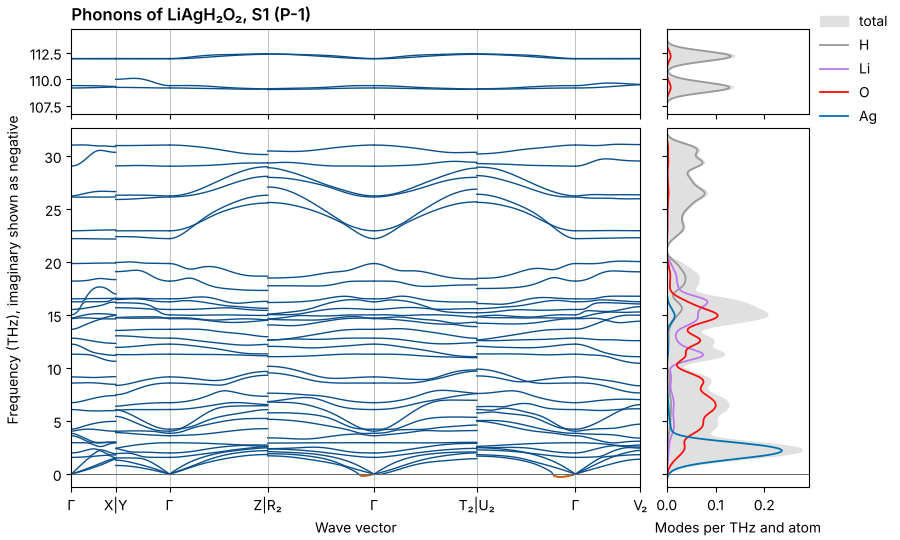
The phonon dispersion of S1, the lowest state, and its density of states by element, from finite displacements in a supercell of 1152 atoms in the learned potential, with no splitting of longitudinal and transverse optical modes at Γ (the frequency axis is broken). A branch dips to 0.27i THz, but only where it is interpolated: at the wave vectors that the supercell holds, none is imaginary. The top tenth of the frequency range, which ends near 112.4 THz, is 94% H by kinetic energy, and the lowest 15% of the modes are 84% Ag.

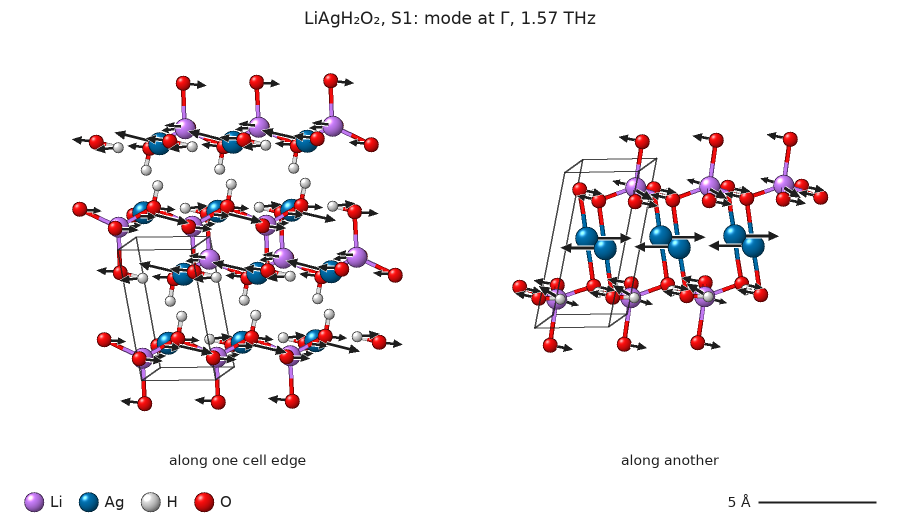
The lowest optical mode at Γ, in S1: 1.57 THz (53 cm⁻¹). By kinetic energy it is 93% Ag. The arrows give the atoms' displacements, much enlarged and seen along two edges of the cell. Those under 15% of the largest are left out.

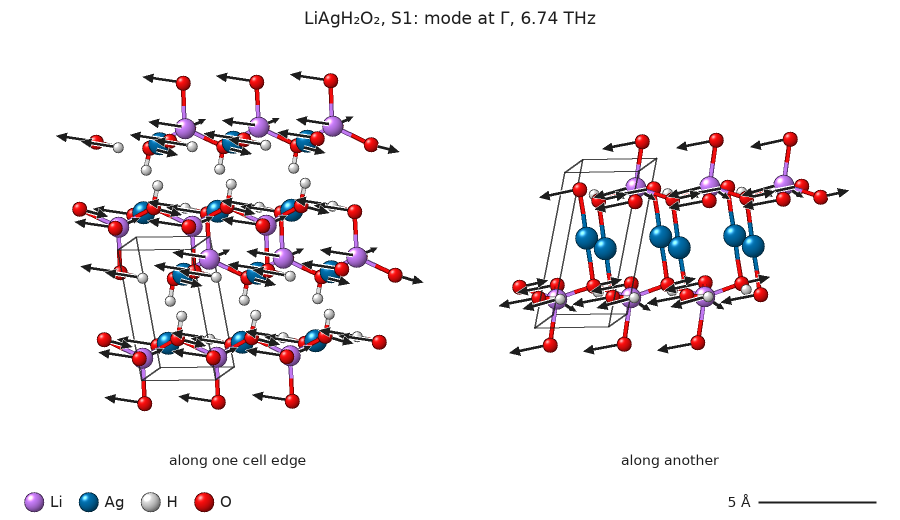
The mode at Γ in which O carries most of the motion, in S1: 6.74 THz (225 cm⁻¹). By kinetic energy it is 91% O. The arrows give the atoms' displacements, much enlarged and seen along two edges of the cell. Those under 15% of the largest are left out.

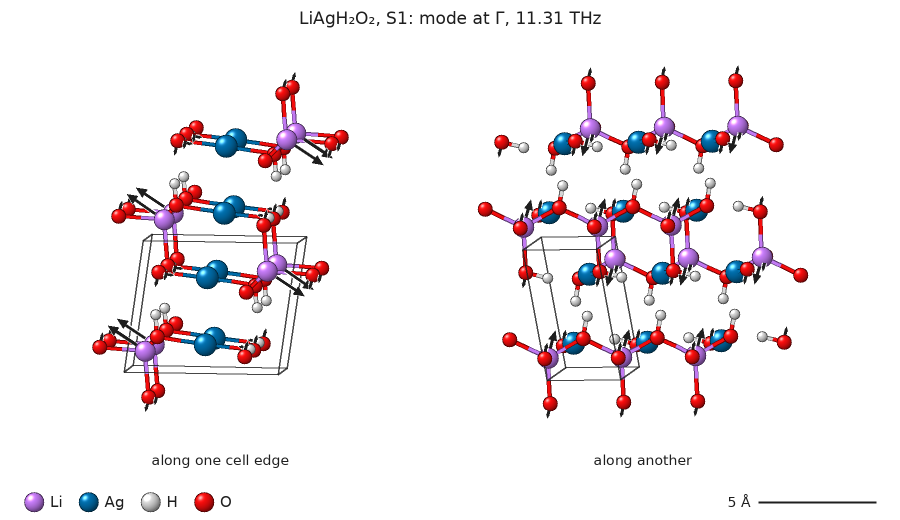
The mode at Γ in which Li carries most of the motion, in S1: 11.31 THz (377 cm⁻¹). By kinetic energy it is 84% Li and 14% O. The arrows give the atoms' displacements, much enlarged and seen along two edges of the cell. Those under 15% of the largest are left out.

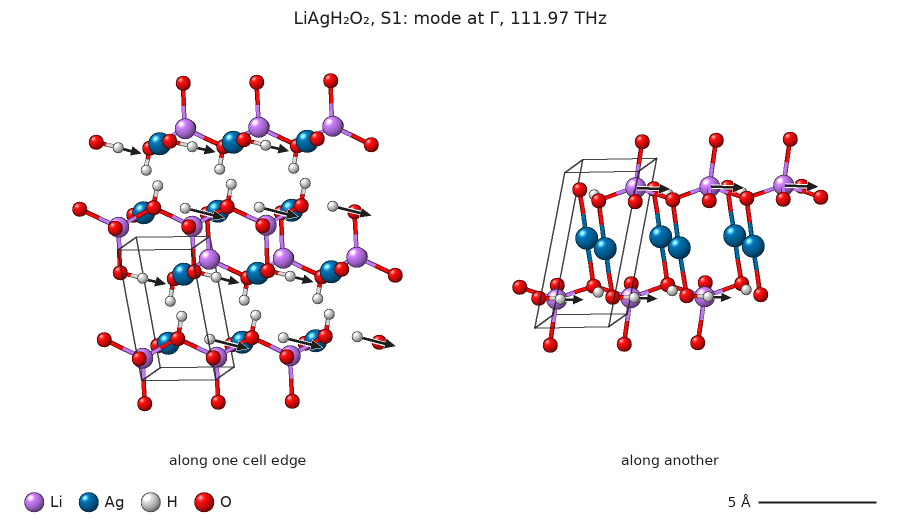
The highest mode at Γ, in S1: 111.97 THz (3735 cm⁻¹). By kinetic energy it is 94% H. The arrows give the atoms' displacements, much enlarged and seen along two edges of the cell. Those under 15% of the largest are left out.

## S2, at +0.8 meV/atom

Harmonic phonons, in a supercell of 120 atoms: the mean frequency is 23.66 THz and the highest 112.24 THz.
At Γ, in THz: 0.00 0.00 0.00 1.58 1.72 2.20 2.34 2.38 2.44 2.73 3.34 3.35 3.38 3.82 3.88 3.97 4.01 4.81 5.88 6.31 6.54 7.12 7.89 8.11 8.86 9.20 9.85 9.98 11.27 11.37 11.55 11.74 12.61 12.73 12.93 12.94 13.12 13.50 13.80 14.53 14.55 14.60 14.74 14.86 15.21 15.67 16.00 16.99 18.45 19.46 19.53 20.02 26.29 26.91 26.92 27.38 27.51 27.54 28.13 28.59 30.62 31.15 31.90 32.28 105.56 105.65 105.70 105.82 112.05 112.05 112.19 112.19
At the few wave vectors tested for instability, no mode lies below 0.3i THz.
The zero-point energy is 146.8 meV/atom. The vibrational free energy is 119.7 meV/atom at 300 K and -62.5 at 900 K, with entropies of 2.12 and 4.60 k per atom.

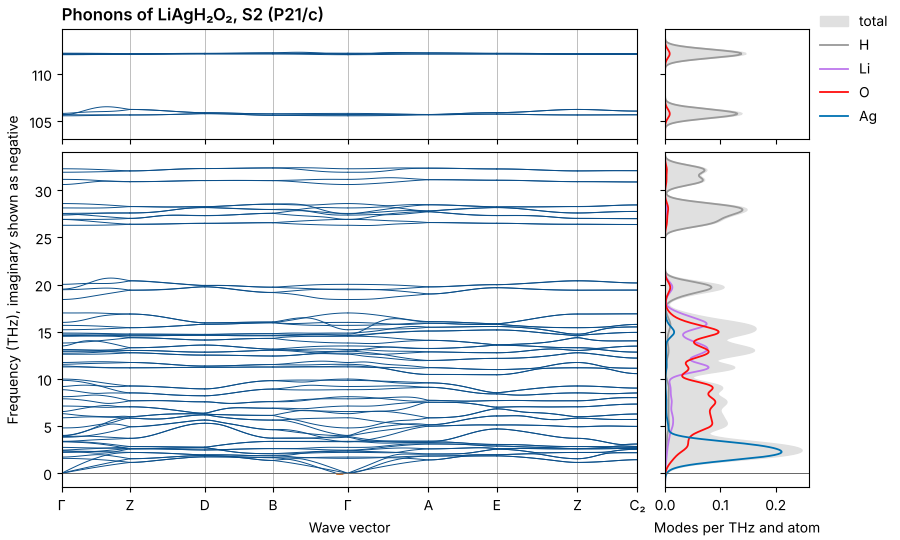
The phonon dispersion of S2, at +0.8 meV/atom, and its density of states by element, from finite displacements in a supercell of 1536 atoms in the learned potential, with no splitting of longitudinal and transverse optical modes at Γ (the frequency axis is broken). No branch is imaginary by more than 0.1i THz. The top tenth of the frequency range, which ends near 112.3 THz, is 94% H by kinetic energy, and the lowest 15% of the modes are 84% Ag.

## S3, at +1.1 meV/atom

Harmonic phonons, in a supercell of 120 atoms: the mean frequency is 23.62 THz and the highest 112.34 THz.
At Γ, in THz: 0.00 0.00 0.00 1.39 1.98 2.08 2.32 2.34 2.55 2.59 2.79 2.90 3.41 3.60 3.89 3.95 4.01 4.98 5.85 6.69 7.30 7.74 7.91 8.31 8.55 8.76 9.33 9.95 10.72 11.11 12.06 12.29 12.60 12.67 12.83 13.00 13.31 13.95 13.99 14.20 14.46 14.70 14.77 14.80 14.85 15.38 16.57 16.69 16.99 17.40 20.59 21.57 23.84 24.13 25.72 26.41 27.03 27.18 28.22 28.24 29.05 30.03 30.16 30.50 109.14 109.20 109.32 109.48 111.64 111.65 112.30 112.32
This small supercell only interpolates most wave vectors, so imaginary modes in it are weak evidence of instability. They came out at q = (0, 0, 0.5), 0.57i THz.
On the mesh, 0.1% of the modes came out below 0.3i THz. Imaginary modes count as real in what follows.
The zero-point energy is 146.5 meV/atom. The vibrational free energy is 118.8 meV/atom at 300 K and -65.7 at 900 K, with entropies of 2.16 and 4.65 k per atom.

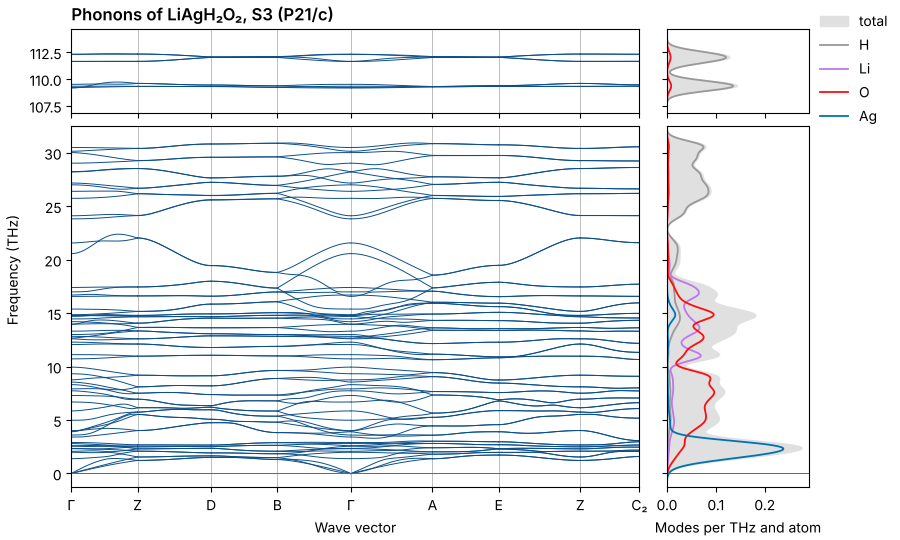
The phonon dispersion of S3, at +1.1 meV/atom, and its density of states by element, from finite displacements in a supercell of 1536 atoms in the learned potential, with no splitting of longitudinal and transverse optical modes at Γ (the frequency axis is broken). No branch is imaginary. The search's smaller supercell had given 0.57i THz at q = (0, 0, 0.5), which this one doesn't bear out. The top tenth of the frequency range, which ends near 112.4 THz, is 94% H by kinetic energy, and the lowest 15% of the modes are 86% Ag.
